# Phonon polaritons: MnSnN6O18, polymorph S1

The nominal charges in MnSnN6O18 are Mn +4, Sn +2, N +5 and O -2.

The modes are from r²SCAN+rVV10 with a Hubbard U of 3.92 eV on Mn, and the response to a field from HSE06, in our DFT code. The log of the vibrations tells of the spins and the U.

Light and a polar vibration of the same frequency mix into a phonon polariton. Its wave vector is k = 2πν√ε(ν), where ε(ν) is ε∞ plus each mode's S/(ν₀² − ν²). The strengths S follow from the Born charges and the modes, and are printed in the log of the infrared spectrum.

With ε∞ of 2.969, 2.969 and 2.124 along x, y and z, and without damping, these give the following. A dash marks a negative permittivity, at which no wave travels.

| cm⁻¹ | ε xx | ε yy | ε zz | k/2π along x, y, z's fields (cm⁻¹) |
| --- | --- | --- | --- | --- |
| 25.4 | 5.69 | 5.69 | 4.35 | 61 61 53 |
| 50.4 | 5.85 | 5.85 | 4.88 | 122 122 111 |
| 75.4 | 6.43 | 6.43 | 29.12 | 191 191 407 |
| 100.4 | 6.32 | 6.32 | 3.57 | 252 252 190 |
| 125.4 | 7.39 | 7.39 | 6.29 | 341 341 314 |
| 150.4 | 8.04 | 8.04 | 6.02 | 426 426 369 |
| 175.4 | 1.63 | 1.63 | 1.75 | 224 224 232 |
| 200.4 | -0.85 | -0.85 | 4.08 | – – 405 |
| 225.4 | 7.61 | 7.61 | 3.15 | 622 622 400 |
| 250.4 | 4.35 | 4.35 | 6.80 | 522 522 653 |
| 275.4 | 19.46 | 19.46 | 0.47 | 1215 1215 188 |
| 300.4 | 1.14 | 1.14 | 0.44 | 321 321 199 |
| 325.4 | 3.32 | 3.32 | 1.54 | 593 593 404 |
| 350.4 | 2.70 | 2.70 | 2.38 | 576 576 541 |
| 375.4 | 6.15 | 6.15 | -4.79 | 931 931 – |
| 400.4 | 1.21 | 1.21 | 1.07 | 441 441 414 |
| 425.4 | 2.50 | 2.50 | 1.49 | 672 672 520 |
| 450.4 | 2.90 | 2.90 | 1.68 | 767 767 584 |
| 475.4 | 3.14 | 3.14 | 1.80 | 842 842 637 |
| 500.4 | 3.30 | 3.30 | 1.88 | 909 909 686 |
| 525.4 | 3.43 | 3.43 | 1.94 | 973 973 733 |
| 550.4 | 3.54 | 3.54 | 2.00 | 1036 1036 778 |
| 575.4 | 3.65 | 3.65 | 2.05 | 1100 1100 823 |
| 600.4 | 3.76 | 3.76 | 2.09 | 1164 1164 868 |
| 625.4 | 3.88 | 3.88 | 2.13 | 1233 1233 913 |
| 650.4 | 4.05 | 4.05 | 2.18 | 1308 1308 961 |
| 675.4 | 4.34 | 4.34 | 2.25 | 1407 1407 1013 |
| 700.4 | 6.67 | 6.67 | 2.17 | 1809 1809 1032 |
| 725.4 | 6.30 | 6.30 | 3.60 | 1821 1821 1377 |
| 750.4 | 3.17 | 3.17 | 2.30 | 1336 1336 1137 |
| 775.4 | 3.83 | 3.83 | 2.77 | 1517 1517 1290 |
| 800.4 | 2.90 | 2.90 | -3.13 | 1363 1363 – |
| 825.4 | 4.25 | 4.25 | 1.61 | 1701 1701 1047 |
| 850.4 | 4.50 | 4.50 | 1.90 | 1805 1805 1172 |
| 875.4 | 4.83 | 4.83 | 2.03 | 1924 1924 1248 |
| 900.4 | 5.33 | 5.33 | 2.14 | 2078 2078 1317 |
| 925.4 | 6.28 | 6.28 | 2.27 | 2318 2318 1394 |
| 950.4 | 9.56 | 9.56 | 2.58 | 2939 2939 1526 |
| 975.4 | 0.32 | 0.32 | -15.37 | 548 548 – |
| 1000.4 | -9.09 | -9.09 | 1.60 | – – 1266 |
| 1025.4 | 0.79 | 0.79 | 2.00 | 912 912 1450 |
| 1050.4 | 2.19 | 2.19 | 1.89 | 1553 1553 1445 |
| 1075.4 | 2.88 | 2.88 | 1.99 | 1825 1825 1518 |
| 1100.4 | 3.38 | 3.38 | 2.05 | 2023 2023 1577 |
| 1125.4 | 3.85 | 3.85 | 2.11 | 2207 2207 1636 |
| 1150.4 | 4.38 | 4.38 | 2.18 | 2409 2409 1699 |
| 1175.4 | 5.15 | 5.15 | 2.28 | 2667 2667 1774 |
| 1200.4 | 6.58 | 6.58 | 2.47 | 3079 3079 1887 |
| 1225.4 | 11.21 | 11.21 | 3.21 | 4104 4104 2194 |
| 1250.4 | -7.27 | -7.27 | -0.34 | – – – |
| 1275.4 | -6.27 | -6.27 | 1.43 | – – 1523 |
| 1300.4 | -0.97 | -0.97 | 1.69 | – – 1689 |
| 1325.4 | 0.48 | 0.48 | 1.80 | 917 917 1776 |
| 1350.4 | 1.21 | 1.21 | 1.86 | 1483 1483 1840 |
| 1375.4 | 1.67 | 1.67 | 1.90 | 1776 1776 1893 |
| 1400.4 | 2.01 | 2.01 | 1.92 | 1983 1983 1942 |
| 1425.4 | 2.29 | 2.29 | 1.95 | 2155 2155 1988 |
| 1450.4 | 2.55 | 2.55 | 1.96 | 2314 2314 2032 |
| 1475.4 | 2.82 | 2.82 | 1.98 | 2476 2476 2074 |
| 1500.4 | 3.15 | 3.15 | 1.99 | 2661 2661 2116 |
| 1525.4 | 3.62 | 3.62 | 2.00 | 2904 2904 2157 |
| 1550.4 | 4.54 | 4.54 | 2.01 | 3303 3303 2199 |
| 1575.4 | 7.71 | 7.71 | 2.03 | 4376 4376 2245 |
| 1600.4 | -8.75 | -8.75 | 1.99 | – – 2256 |
| 1625.4 | -1.24 | -1.24 | 2.02 | – – 2311 |
| 1650.4 | 0.49 | 0.49 | 1.98 | 1157 1157 2319 |
| 1675.4 | 1.13 | 1.13 | 2.02 | 1779 1779 2383 |
| 1700.4 | 1.47 | 1.47 | 2.03 | 2062 2062 2423 |
| 1725.4 | 1.69 | 1.69 | 2.04 | 2243 2243 2462 |
| 1750.4 | 1.84 | 1.84 | 2.04 | 2377 2377 2501 |
| 1775.4 | 1.96 | 1.96 | 2.04 | 2487 2487 2539 |
| 1800.4 | 2.05 | 2.05 | 2.05 | 2580 2580 2577 |
| 1825.4 | 2.13 | 2.13 | 2.05 | 2663 2663 2614 |
| 1850.4 | 2.19 | 2.19 | 2.05 | 2739 2739 2652 |
| 1875.4 | 2.24 | 2.24 | 2.06 | 2810 2810 2690 |
| 1900.4 | 2.29 | 2.29 | 2.06 | 2876 2876 2727 |
| 1925.4 | 2.33 | 2.33 | 2.06 | 2940 2940 2765 |
| 1950.4 | 2.37 | 2.37 | 2.06 | 3000 3000 2802 |
| 1975.4 | 2.40 | 2.40 | 2.07 | 3059 3059 2839 |
| 2000.4 | 2.43 | 2.43 | 2.07 | 3117 3117 2877 |
| 2025.4 | 2.45 | 2.45 | 2.07 | 3172 3172 2914 |
| 2050.4 | 2.48 | 2.48 | 2.07 | 3227 3227 2951 |

Where some of the whole tensor's principal values are negative and others positive the crystal is hyperbolic, and guides light on cones. These are the ranges over which the number of negative values stays the same, leaving out those narrower than 3 cm⁻¹:

| From (cm⁻¹) | To (cm⁻¹) | Signs |
| --- | --- | --- |
| 77 | 81 | one principal value negative |
| 154 | 158 | one principal value negative |
| 195 | 201 | two negative |
| 209 | 214 | two negative |
| 228 | 231 | two negative |
| 261 | 274 | one principal value negative |
| 279 | 283 | two negative |
| 284 | 294 | all three negative |
| 372 | 384 | one principal value negative |
| 384 | 394 | two negative |
| 798 | 804 | one principal value negative |
| 966 | 975 | two negative |
| 975 | 981 | one principal value negative |
| 995 | 1018 | two negative |
| 1243 | 1252 | all three negative |
| 1262 | 1315 | two negative |
| 1593 | 1605 | two negative |
| 1608 | 1639 | two negative |

A flat face binds a surface polariton near where ε rises through −1, and a small sphere resonates where it rises through −2. Taking each axis as if it were isotropic, and leaving out crossings that lie within 1 cm⁻¹ of a mode with strength along that axis:

| Axis | ε = −1 (cm⁻¹) | ε = −2 (cm⁻¹) |
| --- | --- | --- |
| x | 136, 161, 175, 200, 213, 230, 291, 342, 392, 706, 974, 1013, 1253, 1300, 1605, 1627 | 136, 161, 175, 200, 212, 229, 289, 341, 390, 706, 973, 1009, 1253, 1291, 1605, 1621 |
| y | 136, 161, 175, 200, 213, 230, 291, 342, 392, 706, 974, 1013, 1253, 1300, 1605, 1627 | 136, 161, 175, 200, 212, 229, 289, 341, 390, 706, 973, 1009, 1253, 1291, 1605, 1621 |
| z | 81, 138, 157, 167, 208, 272, 291, 380, 802, 979, 1249 | 80, 137, 157, 166, 207, 270, 288, 378, 801, 978, 1247 |

With a break of under 0.5 cm⁻¹ taken as none, the widest band in which ε is under −1 is 1262.2–1300.0 cm⁻¹ along x, 1262.2–1300.0 cm⁻¹ along y and 261.0–272.0 cm⁻¹ along z. Such a band can end within 1 cm⁻¹ of a mode, and so at a crossing that the table leaves out.

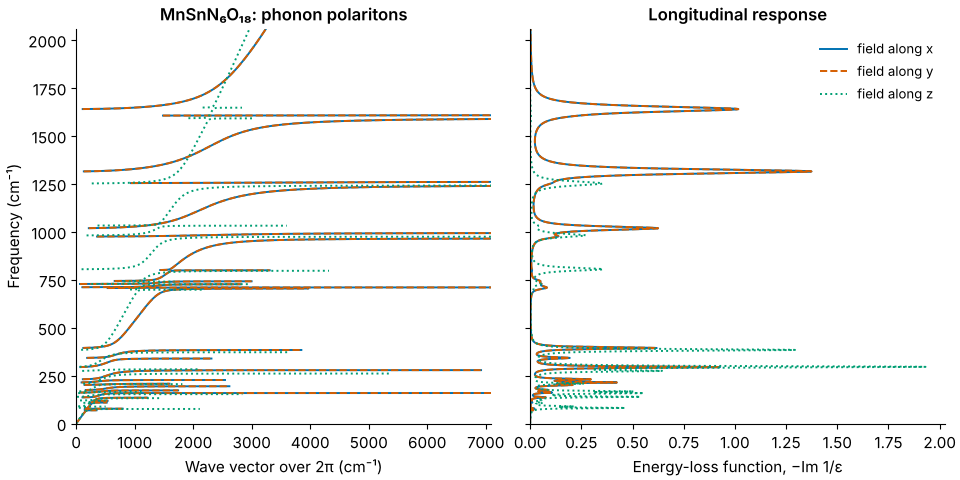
Left: the dispersion of light in polymorph S1 of MnSnN6O18, without damping, for a field along each Cartesian axis. No wave travels where a curve is missing. Right: the energy-loss function with the assumed widths, which peaks at the longitudinal frequencies.

The widest ranges over which it is hyperbolic without a break, on a grid with steps of 0.34 cm⁻¹, are 1262–1315, 1608–1639 and 995–1018 cm⁻¹.
